# The statistical mechanics of BaEuZnBr6

The nominal charges in BaEuZnBr6 are Ba +2, Eu +2, Zn +2 and Br -1. This works out the orderings within each of its polymorphs, which polymorph is lowest at each temperature, and whether it would split into other compounds. These energies come from a learned interatomic potential, not from DFT, and are for static structures at zero pressure. Heights are in meV per atom above the lowest state that the search found. A structure is given by its space group, its conventional cell in Å and degrees, and one atom of each site, with its Wyckoff position and fractional coordinates. Wave vectors and meshes refer to the primitive cell that was calculated, which isn't always the one printed. An atom's neighbours are those within 1.2 times the distance of its nearest, with each distance scaled by the two atoms' covalent radii, and any within the sum of those radii.

## Exchanges

The energy in eV to exchange two atoms and relax, from the cheapest to the dearest exchange tried:
In S1, in a cell of 54 atoms: Zn with Ba, 1.50 to 2.22; Zn with Eu, 1.44 to 1.74; Ba with Eu, 0.01 to 0.06.
In S258, in a cell of 36 atoms: Zn with Ba, 0.94 to 1.54; Zn with Eu, 0.80 to 1.49; Ba with Eu, 0.01 to 0.05.
In S261, in a cell of 36 atoms: Zn with Ba, 0.90 to 1.56; Zn with Eu, 0.88 to 1.45; Ba with Eu, -0.06 to 0.04.
In S262, in a cell of 36 atoms: Zn with Ba, 1.07 to 2.26; Zn with Eu, 0.78 to 1.94; Ba with Eu, 0.01 to 0.06.
In S2382, in a cell of 54 atoms: Zn with Ba, 0.25 to 1.49; Zn with Eu, 0.29 to 1.16; Ba with Eu, -0.08 to 0.35.

## Framework F1

Framework F1 was taken from state S1. In its cell of 54 atoms, Ba and Eu share sites, which gives 924 arrangements. With the shared sites taken as alike it has space group P-1, and 6 symmetry operations map the cell on itself. Symmetry leaves 166 distinct ones, and all were relaxed.

The lowest ordering of F1:
P1; a 10.493, b 11.923, c 16.760, α 94.5, β 108.1, γ 115.6
Ba 0.769 0.681 0.610
Ba 0.269 0.680 0.611
Ba 0.889 0.313 0.719
Ba 0.440 0.680 0.952
Ba 0.937 0.677 0.952
Ba 0.391 0.316 0.718
Eu 0.231 0.322 0.384
Eu 0.732 0.323 0.383
Eu 0.569 0.322 0.058
Eu 0.095 0.672 0.279
Eu 0.595 0.672 0.279
Eu 0.068 0.322 0.058
Zn 0.322 0.062 0.504
Zn 0.670 0.934 0.485
Zn 0.995 0.065 0.849
Zn 0.343 0.937 0.826
Zn 0.662 0.065 0.179
Zn 0.008 0.937 0.161
Br 0.418 0.497 0.580
Br 0.567 0.491 0.405
Br 0.086 0.494 0.414
Br 0.904 0.495 0.573
Br 0.863 0.150 0.319
Br 0.144 0.862 0.683
Br 0.135 0.169 0.196
Br 0.865 0.835 0.808
Br 0.403 0.149 0.393
Br 0.608 0.866 0.606
Br 0.159 0.152 0.515
Br 0.829 0.844 0.466
Br 0.091 0.496 0.926
Br 0.240 0.497 0.747
Br 0.753 0.498 0.753
Br 0.576 0.494 0.920
Br 0.513 0.131 0.649
Br 0.814 0.865 0.018
Br 0.795 0.164 0.520
Br 0.533 0.835 0.146
Br 0.056 0.132 0.727
Br 0.272 0.862 0.943
Br 0.835 0.154 0.868
Br 0.504 0.849 0.810
Br 0.760 0.505 0.257
Br 0.906 0.490 0.085
Br 0.425 0.493 0.094
Br 0.240 0.500 0.245
Br 0.200 0.152 0.989
Br 0.462 0.843 0.347
Br 0.472 0.167 0.867
Br 0.191 0.831 0.465
Br 0.733 0.145 0.064
Br 0.925 0.849 0.270
Br 0.501 0.158 0.193
Br 0.171 0.846 0.151
Ba has 8 Br at 3.21–3.41 Å; Eu has 8 Br at 3.08–3.28 Å; Zn has 4 Br at 2.39–2.44 Å.
Volume 32.24 Å³/atom. Energy 0.0 meV/atom.

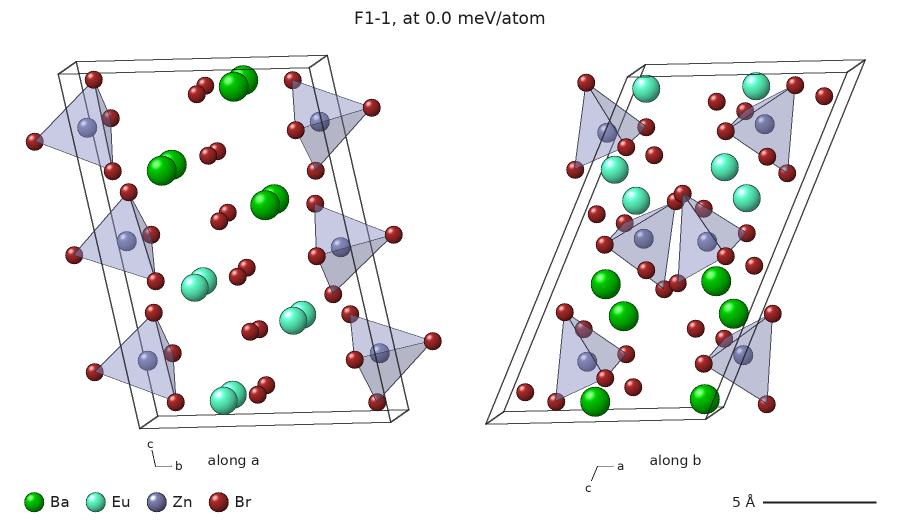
F1-1, at 0.0 meV/atom, seen along a (left) and along b (right), with its conventional cell outlined. Polyhedra are drawn round Zn, and the bonds of Ba and Eu are left out.

The special quasirandom structure of F1, relaxed:
P1; a 10.478, b 11.923, c 16.787, α 69.5, β 71.9, γ 64.5
Ba 0.844 0.681 0.384
Ba 0.346 0.679 0.383
Ba 0.012 0.679 0.051
Ba 0.163 0.314 0.614
Ba 0.659 0.317 0.616
Ba 0.677 0.681 0.722
Eu 0.822 0.321 0.277
Eu 0.514 0.674 0.054
Eu 0.322 0.322 0.277
Eu 0.485 0.324 0.949
Eu 0.181 0.677 0.721
Eu 0.985 0.324 0.948
Zn 0.186 0.062 0.487
Zn 0.821 0.936 0.509
Zn 0.848 0.070 0.155
Zn 0.478 0.941 0.173
Zn 0.515 0.062 0.830
Zn 0.150 0.936 0.842
Br 0.168 0.497 0.408
Br 0.839 0.498 0.587
Br 0.329 0.502 0.584
Br 0.674 0.495 0.415
Br 0.469 0.130 0.685
Br 0.535 0.867 0.316
Br 0.056 0.167 0.811
Br 0.943 0.839 0.191
Br 0.003 0.135 0.606
Br 0.004 0.864 0.391
Br 0.365 0.153 0.467
Br 0.640 0.851 0.524
Br 0.824 0.501 0.078
Br 0.509 0.491 0.251
Br 0.001 0.490 0.245
Br 0.344 0.498 0.087
Br 0.124 0.148 0.346
Br 0.219 0.852 0.981
Br 0.730 0.167 0.468
Br 0.609 0.831 0.868
Br 0.662 0.147 0.271
Br 0.666 0.858 0.061
Br 0.025 0.161 0.141
Br 0.309 0.845 0.183
Br 0.488 0.503 0.751
Br 0.174 0.490 0.922
Br 0.663 0.493 0.917
Br 0.008 0.501 0.759
Br 0.789 0.150 0.014
Br 0.885 0.855 0.650
Br 0.391 0.172 0.137
Br 0.275 0.832 0.530
Br 0.324 0.147 0.941
Br 0.331 0.862 0.724
Br 0.688 0.154 0.819
Br 0.977 0.845 0.851
Ba has 8 Br at 3.21–3.41 Å; Eu has 8 Br at 3.07–3.33 Å; Zn has 4 Br at 2.39–2.43 Å.
Volume 32.22 Å³/atom. Energy +0.6 meV/atom.

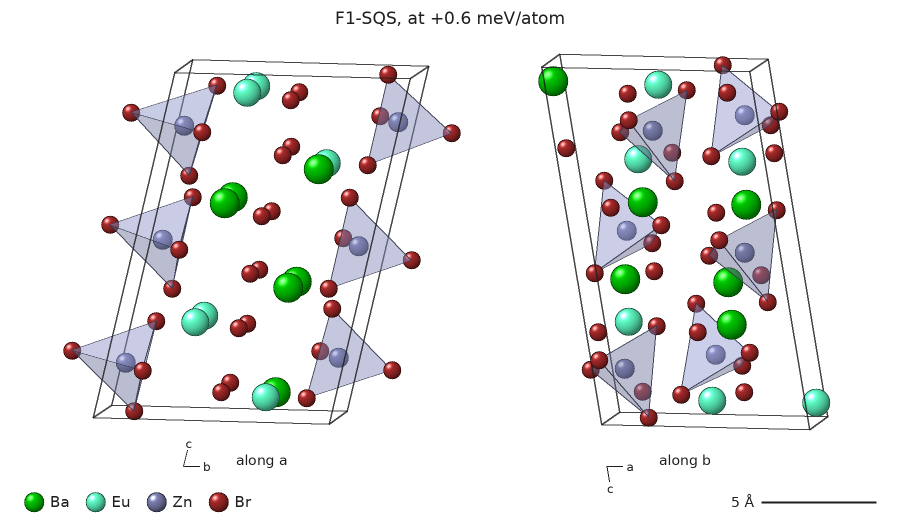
F1-SQS, at +0.6 meV/atom, seen along a (left) and along b (right), with its conventional cell outlined. Polyhedra are drawn round Zn, and the bonds of Ba and Eu are left out.

## Framework F2

Framework F2 was taken from state S258. In its cell of 36 atoms, Ba and Eu share sites, which gives 70 arrangements. With the shared sites taken as alike it has space group P1, and 1 symmetry operations map the cell on itself. Symmetry leaves 70 distinct ones, and all were relaxed.

The lowest ordering of F2:
P1; a 7.444, b 7.511, c 20.853, α 89.3, β 85.2, γ 89.5
Ba 0.630 0.492 0.763
Ba 0.215 0.002 0.405
Ba 0.061 0.254 0.082
Ba 0.716 0.502 0.405
Eu 0.130 0.992 0.759
Eu 0.673 0.996 0.586
Eu 0.173 0.496 0.584
Eu 0.562 0.751 0.084
Zn 0.437 0.343 0.209
Zn 0.838 0.913 0.274
Zn 0.193 0.657 0.954
Zn 0.702 0.087 0.892
Br 0.919 0.735 0.673
Br 0.928 0.196 0.312
Br 0.355 0.058 0.169
Br 0.802 0.809 0.844
Br 0.435 0.739 0.499
Br 0.271 0.933 0.002
Br 0.893 0.228 0.671
Br 0.729 0.450 0.169
Br 0.268 0.672 0.840
Br 0.041 0.700 0.318
Br 0.453 0.239 0.499
Br 0.735 0.074 0.005
Br 0.934 0.758 0.499
Br 0.897 0.573 0.998
Br 0.408 0.451 0.997
Br 0.953 0.258 0.498
Br 0.406 0.334 0.324
Br 0.426 0.171 0.848
Br 0.865 0.918 0.158
Br 0.410 0.761 0.672
Br 0.384 0.253 0.673
Br 0.241 0.564 0.165
Br 0.544 0.812 0.313
Br 0.936 0.289 0.847
Ba has 8 Br at 3.24–3.35 Å; Eu has 8 Br at 3.09–3.34 Å; Zn has 4 Br at 2.40–2.44 Å.
Volume 32.27 Å³/atom. Energy +2.1 meV/atom.

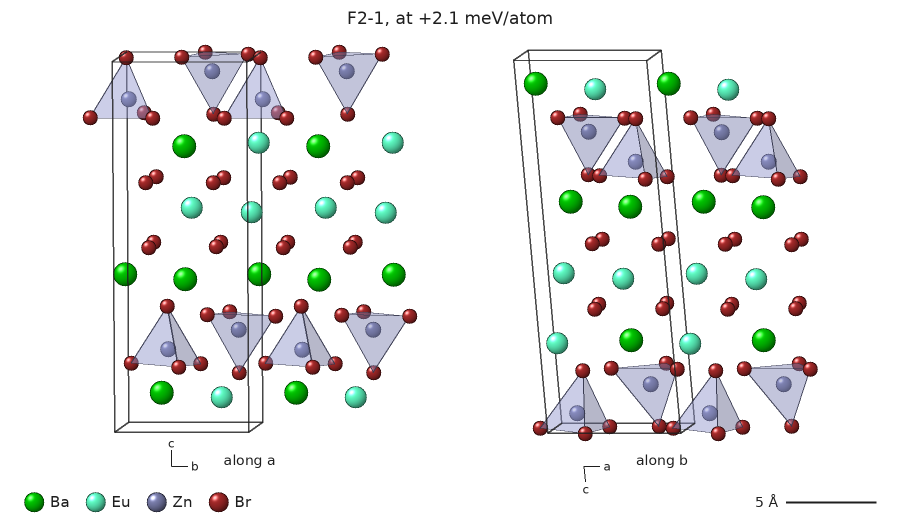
F2-1, at +2.1 meV/atom, seen along a (left) and along b (right), with its conventional cell outlined. Polyhedra are drawn round Zn, and the bonds of Ba and Eu are left out.

The special quasirandom structure of F2, relaxed:
P1; a 7.445, b 7.487, c 20.889, α 89.2, β 85.2, γ 89.6
Ba 0.636 0.495 0.761
Ba 0.137 0.994 0.760
Ba 0.178 0.502 0.578
Ba 0.552 0.743 0.087
Eu 0.218 0.007 0.403
Eu 0.054 0.242 0.085
Eu 0.719 0.508 0.403
Eu 0.678 0.002 0.580
Zn 0.429 0.333 0.212
Zn 0.841 0.921 0.277
Zn 0.187 0.647 0.958
Zn 0.710 0.090 0.895
Br 0.908 0.748 0.670
Br 0.936 0.202 0.316
Br 0.332 0.053 0.172
Br 0.801 0.803 0.852
Br 0.445 0.751 0.486
Br 0.251 0.935 0.002
Br 0.897 0.239 0.667
Br 0.727 0.424 0.172
Br 0.278 0.661 0.844
Br 0.043 0.706 0.323
Br 0.463 0.240 0.490
Br 0.739 0.080 0.008
Br 0.934 0.769 0.491
Br 0.898 0.550 0.003
Br 0.385 0.428 0.002
Br 0.954 0.260 0.487
Br 0.417 0.327 0.327
Br 0.436 0.176 0.850
Br 0.870 0.921 0.162
Br 0.419 0.758 0.667
Br 0.406 0.250 0.669
Br 0.217 0.539 0.169
Br 0.547 0.811 0.314
Br 0.933 0.301 0.849
Ba has 8 Br at 3.23–3.34 Å; Eu has 8 Br at 3.09–3.33 Å; Zn has 4 Br at 2.40–2.44 Å.
Volume 32.23 Å³/atom. Energy +3.4 meV/atom.

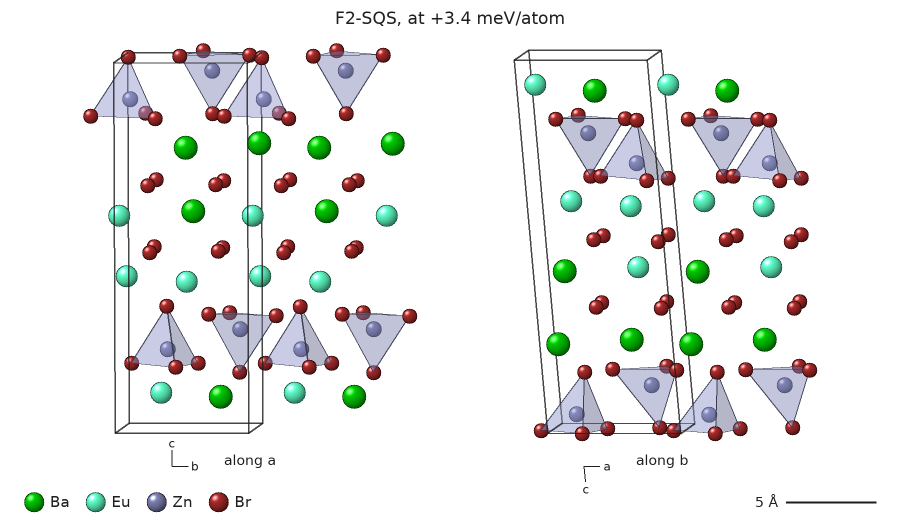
F2-SQS, at +3.4 meV/atom, seen along a (left) and along b (right), with its conventional cell outlined. Polyhedra are drawn round Zn, and the bonds of Ba and Eu are left out.

## Framework F3

Framework F3 was taken from state S262. In its cell of 36 atoms, Ba and Eu share sites, which gives 70 arrangements. With the shared sites taken as alike it has space group Cm, and 2 symmetry operations map the cell on itself. Symmetry leaves 38 distinct ones, and all were relaxed.

The lowest ordering of F3:
P1; a 7.474, b 7.481, c 20.749, α 94.7, β 94.9, γ 90.5
Ba 0.887 0.167 0.733
Ba 0.973 0.249 0.094
Ba 0.309 0.593 0.420
Ba 0.473 0.748 0.094
Eu 0.388 0.668 0.738
Eu 0.809 0.094 0.418
Eu 0.930 0.708 0.913
Eu 0.431 0.208 0.913
Zn 0.185 0.971 0.293
Zn 0.597 0.370 0.226
Zn 0.349 0.131 0.577
Zn 0.848 0.631 0.576
Br 0.088 0.262 0.332
Br 0.049 0.812 0.654
Br 0.174 0.945 0.824
Br 0.687 0.077 0.187
Br 0.512 0.278 0.499
Br 0.204 0.980 0.000
Br 0.975 0.775 0.337
Br 0.643 0.430 0.824
Br 0.303 0.462 0.188
Br 0.205 0.331 0.654
Br 0.664 0.794 0.499
Br 0.704 0.975 0.000
Br 0.995 0.430 0.500
Br 0.699 0.475 0.998
Br 0.199 0.479 0.000
Br 0.149 0.949 0.499
Br 0.685 0.485 0.654
Br 0.165 0.940 0.176
Br 0.666 0.922 0.825
Br 0.623 0.396 0.343
Br 0.482 0.887 0.333
Br 0.152 0.454 0.825
Br 0.531 0.967 0.654
Br 0.799 0.572 0.182
Ba has 8 Br at 3.25–3.33 Å; Eu has 8 Br at 3.11–3.32 Å; Zn has 4 Br at 2.40–2.43 Å.
Volume 32.00 Å³/atom. Energy +3.3 meV/atom.

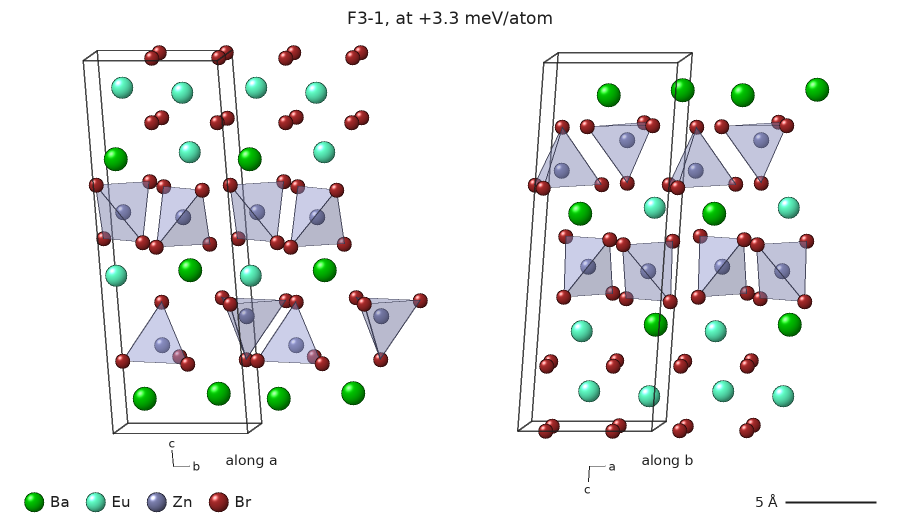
F3-1, at +3.3 meV/atom, seen along a (left) and along b (right), with its conventional cell outlined. Polyhedra are drawn round Zn, and the bonds of Ba and Eu are left out.

The special quasirandom structure of F3, relaxed:
P1; a 7.467, b 7.478, c 20.782, α 94.6, β 94.9, γ 90.5
Ba 0.887 0.166 0.735
Ba 0.308 0.591 0.416
Ba 0.387 0.666 0.736
Ba 0.930 0.707 0.919
Eu 0.971 0.247 0.096
Eu 0.472 0.746 0.096
Eu 0.809 0.092 0.415
Eu 0.430 0.206 0.918
Zn 0.185 0.970 0.289
Zn 0.592 0.365 0.222
Zn 0.348 0.128 0.573
Zn 0.847 0.629 0.572
Br 0.086 0.260 0.328
Br 0.041 0.818 0.650
Br 0.167 0.945 0.828
Br 0.690 0.073 0.183
Br 0.511 0.278 0.496
Br 0.214 0.990 0.009
Br 0.974 0.773 0.333
Br 0.650 0.427 0.828
Br 0.300 0.465 0.185
Br 0.195 0.320 0.649
Br 0.663 0.790 0.495
Br 0.704 0.974 0.011
Br 0.995 0.429 0.496
Br 0.688 0.464 0.008
Br 0.199 0.480 0.012
Br 0.149 0.945 0.495
Br 0.692 0.474 0.650
Br 0.170 0.946 0.173
Br 0.658 0.939 0.830
Br 0.621 0.392 0.339
Br 0.482 0.884 0.329
Br 0.161 0.435 0.830
Br 0.539 0.971 0.649
Br 0.795 0.568 0.177
Ba has 8 Br at 3.24–3.33 Å; Eu has 8 Br at 3.11–3.31 Å; Zn has 4 Br at 2.40–2.43 Å.
Volume 32.01 Å³/atom. Energy +3.9 meV/atom.

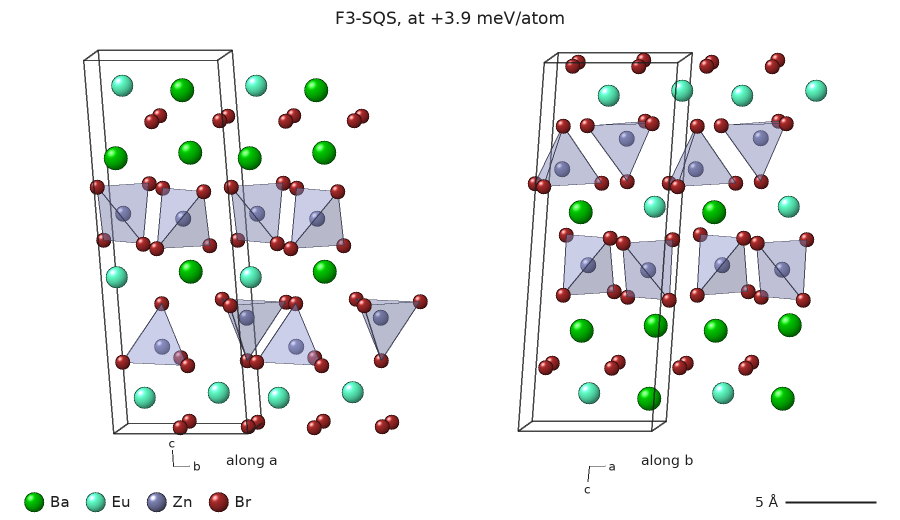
F3-SQS, at +3.9 meV/atom, seen along a (left) and along b (right), with its conventional cell outlined. Polyhedra are drawn round Zn, and the bonds of Ba and Eu are left out.

## Framework F4

Framework F4 was taken from state S2382. In its cell of 54 atoms, Ba and Eu share sites, which gives 924 arrangements. With the shared sites taken as alike it has space group P1, and 1 symmetry operations map the cell on itself. Symmetry leaves 924 distinct ones, and all were relaxed. In 9 the atoms left the framework as they relaxed.

At 300 K, kT = 0.02585 eV. For F4, the 10 largest terms g exp(−ΔE/kT), with ΔE in eV for the cell of 54 atoms above its lowest ordering, and g the number of arrangements that an ordering stands for:
1 × exp(−0.0000/0.02585) = 1
1 × exp(−0.0294/0.02585) = 0.3203
1 × exp(−0.0659/0.02585) = 0.07805
1 × exp(−0.0715/0.02585) = 0.06281
1 × exp(−0.1078/0.02585) = 0.01546
1 × exp(−0.1226/0.02585) = 0.008725
1 × exp(−0.1368/0.02585) = 0.005037
1 × exp(−0.1422/0.02585) = 0.004087
1 × exp(−0.1435/0.02585) = 0.003879
1 × exp(−0.1450/0.02585) = 0.003667
The other 914 orderings add 0.02819.
Z = 1.53, so F = −kT ln Z = -0.0110 eV for the cell, or -0.20 meV/atom. The mean ΔE is 0.0191 eV, so S = ln Z + ⟨ΔE⟩/kT = 0.425 + 0.739 = 1.165 k for the cell, against ln 924 = 6.829 k for a random arrangement.

At 900 K, kT = 0.07756 eV. For F4, the 10 largest terms g exp(−ΔE/kT), with ΔE in eV for the cell of 54 atoms above its lowest ordering, and g the number of arrangements that an ordering stands for:
1 × exp(−0.0000/0.07756) = 1
1 × exp(−0.0294/0.07756) = 0.6842
1 × exp(−0.0659/0.07756) = 0.4274
1 × exp(−0.0715/0.07756) = 0.3975
1 × exp(−0.1078/0.07756) = 0.2491
1 × exp(−0.1226/0.07756) = 0.2059
1 × exp(−0.1368/0.07756) = 0.1714
1 × exp(−0.1422/0.07756) = 0.1599
1 × exp(−0.1435/0.07756) = 0.1571
1 × exp(−0.1450/0.07756) = 0.1542
The other 914 orderings add 6.447.
Z = 10.05, so F = −kT ln Z = -0.1790 eV for the cell, or -3.31 meV/atom. The mean ΔE is 0.1948 eV, so S = ln Z + ⟨ΔE⟩/kT = 2.308 + 2.511 = 4.819 k for the cell, against ln 924 = 6.829 k for a random arrangement.

The lowest ordering of F4:
P1; a 11.117, b 11.163, c 15.273, α 92.7, β 93.6, γ 108.0
Ba 0.982 0.147 0.856
Ba 0.898 0.656 0.734
Ba 0.278 0.099 0.495
Ba 0.690 0.926 0.494
Ba 0.409 0.199 0.080
Ba 0.218 0.581 0.045
Eu 0.568 0.855 0.786
Eu 0.356 0.443 0.737
Eu 0.627 0.412 0.443
Eu 0.008 0.715 0.395
Eu 0.830 0.389 0.192
Eu 0.788 0.936 0.133
Zn 0.290 0.900 0.908
Zn 0.824 0.430 0.940
Zn 0.325 0.796 0.570
Zn 0.051 0.304 0.578
Zn 0.126 0.182 0.205
Zn 0.588 0.688 0.255
Br 0.294 0.887 0.063
Br 0.764 0.927 0.936
Br 0.660 0.129 0.103
Br 0.272 0.345 0.916
Br 0.962 0.333 0.025
Br 0.659 0.438 0.027
Br 0.621 0.602 0.810
Br 0.470 0.070 0.877
Br 0.971 0.643 0.943
Br 0.106 0.920 0.830
Br 0.799 0.331 0.797
Br 0.320 0.698 0.855
Br 0.481 0.994 0.635
Br 0.447 0.665 0.615
Br 0.154 0.181 0.678
Br 0.122 0.809 0.601
Br 0.103 0.493 0.682
Br 0.815 0.924 0.700
Br 0.976 0.969 0.434
Br 0.495 0.338 0.610
Br 0.830 0.216 0.573
Br 0.301 0.817 0.414
Br 0.187 0.345 0.463
Br 0.548 0.134 0.424
Br 0.788 0.664 0.533
Br 0.268 0.384 0.176
Br 0.496 0.607 0.383
Br 0.260 0.078 0.273
Br 0.931 0.172 0.261
Br 0.623 0.915 0.286
Br 0.523 0.681 0.100
Br 0.574 0.370 0.248
Br 0.888 0.437 0.392
Br 0.065 0.059 0.060
Br 0.083 0.610 0.218
Br 0.811 0.699 0.236
Ba has 8 or 9 Br at 3.13–3.80 Å; Eu has 6 or 7 Br at 2.95–3.42 Å; Zn has 4 Br at 2.34–2.54 Å.
Volume 33.24 Å³/atom. Energy +52.4 meV/atom.

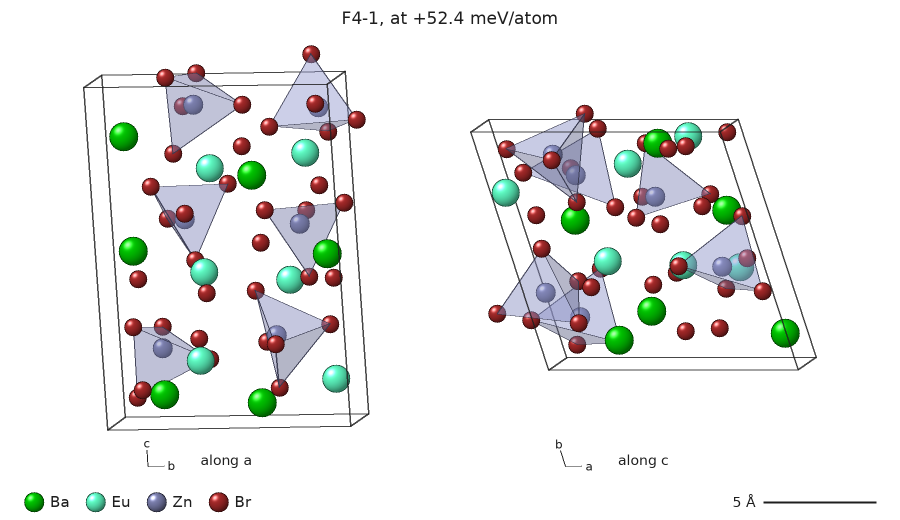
F4-1, at +52.4 meV/atom, seen along a (left) and along c (right), with its conventional cell outlined. Polyhedra are drawn round Zn, and the bonds of Ba and Eu are left out.

The special quasirandom structure of F4, relaxed:
P1; a 11.121, b 11.235, c 15.276, α 93.3, β 92.6, γ 108.6
Ba 0.295 0.135 0.491
Ba 0.690 0.939 0.497
Ba 0.023 0.721 0.396
Ba 0.830 0.386 0.183
Ba 0.793 0.922 0.126
Ba 0.218 0.573 0.024
Eu 0.012 0.161 0.850
Eu 0.581 0.904 0.792
Eu 0.360 0.458 0.725
Eu 0.876 0.705 0.730
Eu 0.637 0.426 0.437
Eu 0.411 0.194 0.081
Zn 0.276 0.901 0.910
Zn 0.803 0.386 0.919
Zn 0.323 0.809 0.584
Zn 0.052 0.293 0.612
Zn 0.135 0.185 0.195
Zn 0.572 0.677 0.255
Br 0.287 0.876 0.063
Br 0.794 0.949 0.925
Br 0.642 0.111 0.103
Br 0.292 0.345 0.910
Br 0.964 0.323 0.010
Br 0.646 0.416 0.011
Br 0.621 0.630 0.809
Br 0.448 0.085 0.888
Br 0.944 0.600 0.903
Br 0.092 0.916 0.830
Br 0.759 0.229 0.801
Br 0.326 0.718 0.843
Br 0.445 0.016 0.649
Br 0.475 0.706 0.619
Br 0.171 0.163 0.680
Br 0.106 0.708 0.610
Br 0.077 0.428 0.748
Br 0.823 0.949 0.695
Br 0.994 0.986 0.452
Br 0.522 0.360 0.610
Br 0.838 0.225 0.568
Br 0.322 0.847 0.430
Br 0.215 0.400 0.519
Br 0.563 0.148 0.424
Br 0.783 0.678 0.532
Br 0.273 0.385 0.162
Br 0.474 0.591 0.381
Br 0.263 0.082 0.270
Br 0.941 0.167 0.258
Br 0.619 0.904 0.290
Br 0.520 0.670 0.099
Br 0.561 0.358 0.243
Br 0.894 0.433 0.390
Br 0.092 0.071 0.049
Br 0.092 0.620 0.202
Br 0.797 0.681 0.243
Ba has 7 or 8 Br at 3.09–3.60 Å; Eu has 6 to 9 Br at 2.95–3.49 Å (uncounted ones from 3.55); Zn has 4 Br at 2.32–2.52 Å.
Volume 33.37 Å³/atom. Energy +64.1 meV/atom.

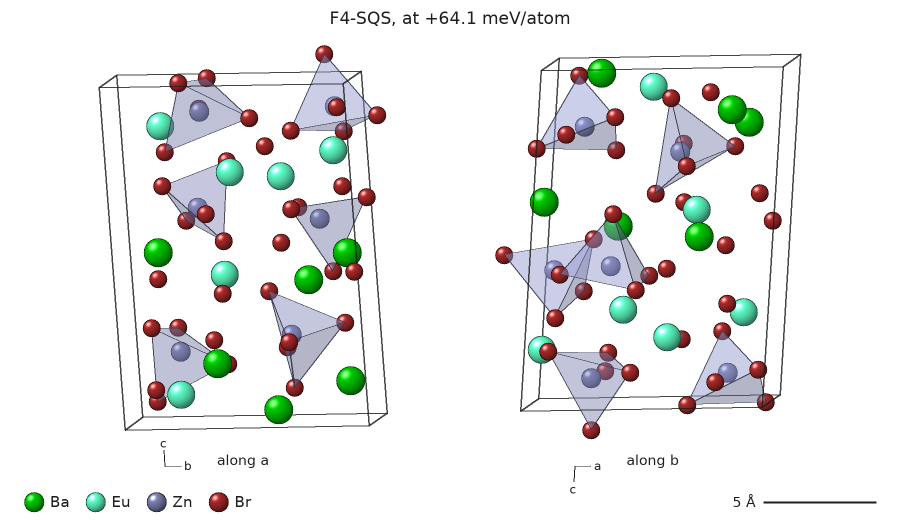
F4-SQS, at +64.1 meV/atom, seen along a (left) and along b (right), with its conventional cell outlined. Polyhedra are drawn round Zn, and the bonds of Ba and Eu are left out.

## Competing phases

118 phases of these elements were relaxed in the same potential. They are known or predicted structures, some with an element swapped. The lowest mixture of them with the composition BaEuZnBr6, by shares of the atoms, with formation energies in eV per atom:
0.3333 of EuBr2 (P4/n), -2.4230
0.6667 of BaZnBr4 (Pnna), -1.8427
The mixture's formation energy is -2.0361 and that of the lowest state of BaEuZnBr6 is -2.0212 eV per atom, so the crystal lies 14.9 meV/atom above the mixture at 0 K, without zero-point energy. At 0 K in this potential, BaEuZnBr6 is unstable against decomposition into EuBr2 and BaZnBr4. A competing phase that the list lacks would raise that height.

Other phases, with the space group that each started in, its formation energy in eV per atom and its height in meV per atom above that mixture's plane, which isn't unique, as the mixture has fewer phases than elements:
Ba8Eu7Br34 (I4/m) -2.341, 0
ZnBr2 (P42/nmc) -1.099, 0
ZnBr2 (I41/acd) -1.098, +1
BaBr2 (Pnma) -2.585, +2
ZnBr2 (I-42d) -1.098, +2
Ba9Eu6Br34 (I4/m) -2.348, +2
BaBr2 (P-62m) -2.582, +4
ZnBr2 (Pna21) -1.094, +6
EuBr2 (Pbca) -2.417, +6
EuBr3 (Cmcm) -1.918, +7
EuBr2 (Pnma) -2.415, +8
EuBr2 (P21/c) -2.414, +9
BaBr2 (Fm-3m) -2.577, +9
BaZnBr4 (Pbcn) -1.832, +10
BaBr2 (P4/n) -2.568, +18
EuBr3 (P63/m) -1.907, +19
EuBr3 (C2/m) -1.891, +35
Eu2Br5 (P21/m) -2.097, +42
BaBr3 (P21/m) -1.854, +194
BaBr4 (P-1) -1.509, +217
Br2 (Cmce) 0.000, +434
Br2 (Fddd) 0.056, +490
Eu5Br8 (C2/m) -2.134, +595
Br2 (Immm) 0.234, +668
Eu2Br3 (C2/m) -2.067, +754
Br2 (Pm-3m) 0.758, +1192
Eu6Br7 (C2/m) -1.842, +1346
EuBr (P4/nmm) -1.738, +1679
EuBr (P-3m1) -1.647, +1771
EuBr (R-3m) -1.646, +1772
Zn (P63/mmc) 0.000, +2430
Zn (R-3m) 0.007, +2437
Zn (Fm-3m) 0.026, +2456
EuZn13 (Fm-3c) -0.177, +2536
Eu4Zn51 (R-3) -0.179, +2540
BaZn13 (Fm-3c) -0.188, +2560
EuZn11 (I41/amd) -0.196, +2564
EuZn12 (I4/mmm) -0.151, +2584
BaZn11 (I41/amd) -0.183, +2619
Eu2Zn17 (R-3m) -0.203, +2644
Eu2Zn17 (P63/mmc) -0.202, +2645
Ba2Zn17 (R-3m) -0.160, +2739
EuZn5 (P6/mmm) -0.241, +2851
EuZn5 (Cmcm) -0.235, +2857
EuZn5 (Pnma) -0.234, +2857
Ba2Zn2Br (R-3m) -0.917, +2898
BaZn5 (Cmcm) -0.230, +2942
BaZn5 (Pnma) -0.230, +2943
BaZn5 (P6/mmm) -0.181, +2992
EuZn4 (Cmcm) -0.223, +3000
Eu6Zn23 (Fm-3m) -0.224, +3027
Eu3Zn11 (Immm) -0.243, +3037
BaZn4 (I4/mmm) -0.183, +3139
EuZn3 (Pnma) -0.233, +3189
EuZn3 (Cmcm) -0.233, +3190
Ba3Zn11 (Immm) -0.163, +3222
EuZn3 (P63/mmc) -0.169, +3253
BaZn3 (Pmmn) -0.191, +3353
BaZn3 (P63/mmc) -0.145, +3399
Ba3Zn8 (Immm) -0.191, +3455
EuZn2 (Imma) -0.273, +3480
EuZn2 (P63/mmc) -0.258, +3495
EuZn2 (P6/mmm) -0.251, +3502
Eu3Zn5 (Cmcm) -0.256, +3663
BaZn2 (Imma) -0.202, +3714
BaZn2 (C2/c) -0.202, +3714
BaZn2 (P6/mmm) -0.194, +3723
BaZn2 (P63/mmc) -0.180, +3736
Ba2Zn3 (Immm) -0.187, +4026
Ba3Zn4 (Cmcm) -0.163, +4178
EuZn (Pm-3m) -0.226, +4189
EuZn (Cmcm) -0.213, +4202
EuZn (Pnma) -0.210, +4205
Ba5Zn6 (Cmmm) -0.165, +4292
BaEuZn2 (Fm-3m) -0.186, +4351
BaZn (Pm-3m) -0.180, +4479
BaZn (P63/mmc) -0.167, +4492
BaZn (Pnma) -0.158, +4501
BaZn (Cmcm) -0.157, +4502
Eu5Zn3 (P4/mmm) -0.175, +4736
Eu5Zn3 (I4/mcm) -0.172, +4740
Ba5Zn4 (C2/m) -0.122, +4785
Ba4Zn3 (R-3m) -0.115, +4864
Eu2Zn (I4/mmm) -0.161, +4916
Ba3Zn2 (P4/mmm) -0.143, +4962
Ba5Zn3 (P4/mmm) -0.153, +5064
Ba5Zn3 (I4/mcm) -0.109, +5108
Ba2Zn (I4/mmm) -0.146, +5256
Eu3Zn (Cmcm) -0.112, +5296
Eu3Zn (P63/mmc) 0.013, +5421
Ba5Zn2 (C2/c) -0.073, +5542
Ba3Zn (P4/mmm) -0.094, +5681
Ba3Zn (Imm2) -0.036, +5739
Ba4Zn (I4/mmm) -0.067, +5930
Ba5Zn (P4/mmm) -0.051, +6095
Eu (P63/mmc) 0.000, +6401
Eu (Cmcm) 0.000, +6401
Eu (Fm-3m) 0.003, +6404
BaEu4 (R-3m) 0.018, +6516
BaEu3 (P63/mmc) 0.015, +6538
BaEu3 (Pm-3m) 0.023, +6546
BaEu3 (I4/mmm) 0.024, +6547
BaEu2 (I4/mmm) 0.018, +6582
BaEu (P4/nmm) 0.016, +6661
BaEu (Pmma) 0.020, +6665
BaEu (Pm-3m) 0.020, +6665
BaEu (Cmmm) 0.023, +6668
Ba3Eu (Fm-3m) 0.008, +6775
Ba3Eu (P63/mmc) 0.016, +6784
Ba3Eu (I4/mmm) 0.024, +6791
Ba5Eu (Cmmm) 0.008, +6816
Ba (Im-3m) 0.000, +6890
Ba (Cmcm) 0.000, +6890
Ba (Fm-3m) 0.014, +6904

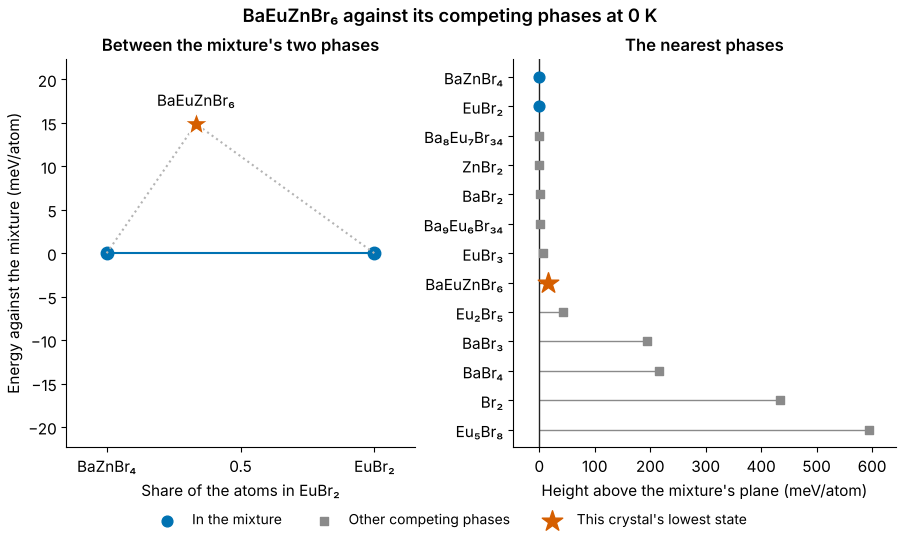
At 0 K the lowest state of BaEuZnBr6 lies 14.9 meV/atom above the lowest mixture of the competing phases that were tried, which by shares of the atoms is 67% BaZnBr4 and 33% EuBr2. On the right, the lowest form of each nearby phase is set against a plane through the mixture's energies. With fewer phases than elements that plane isn't unique, so the other phases' heights depend on its choice.

## The polymorphs against temperature

A polymorph is one ordered structure, or one framework with all its orderings, and states of nearly the same structure count as one. Its free energy is its static energy, with the free energy of its own orderings if it has any, plus harmonic vibrations, which for a framework are interpolated between those of up to three orderings. The symmetry copies of a framework's lowest ordering don't count as entropy in it, though some may remain where its symmetry wasn't found. Polymorphs don't mix: at each temperature the crystal takes the one of lowest free energy. The harmonic estimate flatters floppy frameworks, above all when hot, and knows nothing of melting. Orderings are worked out for only a few frameworks at most, so any other polymorph has no entropy of mixing, and its free energy is an upper bound.

In this potential, at 100, 200, 300, 450, 600 and 750 K BaEuZnBr6 is unstable, and would split into BaZnBr4 and EuBr2; at 900 K it is unstable, and would split into BaBr2, EuBr2 and ZnBr2 gas. The products are the lowest mixture of the competing phases at each temperature, as ordered harmonic solids or ideal gases at 1 bar. There are no liquids, so a temperature at which a gas appears is rough. They form no solid solutions, which flatters a hot crystal. Nothing here says how fast it would split. Among the products at 0 K, BaZnBr4 came from a known structure with an element swapped.

